# Growing a film: the amorphous limit and substrates: Zn3Ag2As2O9, polymorph S1

The nominal charges in Zn3Ag2As2O9 are Zn +2, Ag +1, As +5 and O -2.

Five copies of S1, of 96 atoms each, were melted in the learned potential at 3200 K, which is superheated and no melting point, and held there for 8 ps. Each liquid was relaxed as it stood, and also cooled from 2400 to 640 K at 55 K/ps and then relaxed.

To melt it, the crystal was expanded and heated in steps. The slowest element's mean square displacement in each step, as the median of the five, and then in each held liquid over its second half:
```
1200 K  1.02 Å²
1600 K  1.13 Å²
2000 K  1.41 Å²
2500 K  2.34 Å²
3200 K  5.36 Å²
in the liquids: 7.4 8.8 11.8 11.9 13.8 Å²
```

Energies in meV/atom at 0 K. Strongest Bragg peak (S1 has 0.72; above 0.5 not counted as a glass). Share of the nominal anions bonded to another one.
```
melt  quench   E - E(S1)  V/V(S1)  Bragg peak  paired anions
   1  at once     +121.5     1.10        0.18           0.04
   2  at once     +112.8     1.12        0.16           0.00
   3  at once     +125.9     1.11        0.15           0.04
   4  at once     +110.1     1.12        0.15           0.04
   5  at once     +210.1     1.11        0.17           0.07
   1  cooled       +94.1     1.09        0.18           0.04
   2  cooled       +73.2     1.10        0.24           0.04
   3  cooled      +119.7     1.12        0.26           0.04
   4  cooled      +111.7     1.14        0.23           0.04
   5  cooled      +120.0     1.10        0.22           0.07
at once: 5 glasses, lowest +110.1, mean +136.1, standard deviation 41.9
cooled: 5 glasses, lowest +73.2, mean +103.7, standard deviation 20.1
```

The samples are small and were cooled in picoseconds, so a real amorphous film would lie lower, and the limit is an upper bound. The standard deviation is between melts, and leaves out the error of the potential. Only lattices were compared, with nothing calculated of the interface or of reactions at it. Matches in large cells often arise by chance.

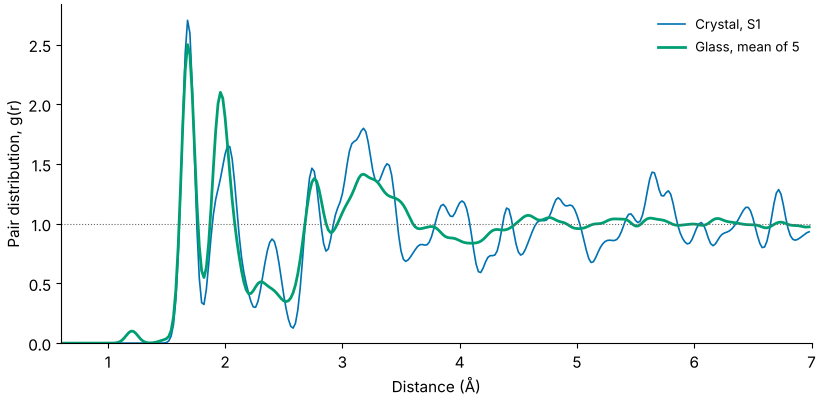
The pair distribution of all atoms in S1 and in the cooled glasses, broadened by 0.05 Å.

Each close polymorph's matches follow. Planes are indexed in the conventional cell on the first line, and a positive strain stretches the film.

```
S1: P1, a b c 5.644 5.759 6.718, angles 104.7 103.5 97.7, from DFT, at this ordering's positions with shared sites taken as one
substrate  face        film plane  cells, film:substrate  area (Å²)  film's strains (%)
BaF2       (1 1 1)     (0 0 1)                       2:4       65.8  +2.25 -0.04
Cu         (1 1 1)     (0 0 1)                      2:12       65.9  +2.28 -0.02
GaP        (1 1 0)     (1 0 -1)                      2:4       83.7  +0.59 -1.04
Si         (1 1 0)     (1 0 -1)                      2:4       83.5  +0.50 -1.12
CaF2       (1 1 0)     (1 0 -1)                      2:4       82.9  +0.10 -1.52
SrTiO3     (1 1 0)     (1 0 -1)                      2:4       85.9  +1.92 +0.28
substrates that match: 9 of 29, the first 6 shown
```

```
F2: P2_1, a b c 9.867 7.924 10.320, angles 90.0 90.2 90.0, from DFT, at this ordering's positions with shared sites taken as one
substrate  face        film plane  cells, film:substrate  area (Å²)  film's strains (%)
LiF        (0 0 1)     (0 1 0)                      1:13      102.8  +2.78 -1.76
SiC        (0 0 0 1)   (1 0 -1)                     1:14      114.6  +2.64 -1.13
Ge         (1 1 1)     (1 0 -1)                      1:8      110.7  +0.91 -2.80
GaAs       (1 1 1)     (1 0 -1)                      1:8      110.6  +0.83 -2.88
CdTe       (1 1 1)     (1 0 -1)                      1:6      110.6  +0.83 -2.88
substrates that match: 5 of 29
```

```
F2-2: P1, a b c 7.826 9.888 10.368, angles 91.1 91.1 91.3, from DFT
substrate  face        film plane  cells, film:substrate  area (Å²)  film's strains (%)
Au         (1 1 1)     (0 1 0)                      1:11       80.2  +1.65 -2.76
LiF        (0 0 1)     (1 0 0)                      1:13      102.8  +2.75 -2.38
Ge         (1 1 1)     (0 1 -1)                      1:8      110.7  +2.62 -2.77
GaAs       (1 1 1)     (0 1 -1)                      1:8      110.6  +2.54 -2.85
CdTe       (1 1 1)     (0 1 -1)                      1:6      110.6  +2.53 -2.85
substrates that match: 5 of 29
```

```
S17: P1, a b c 7.794 9.818 10.471, angles 90.9 91.0 90.6, from DFT
substrate  face        film plane  cells, film:substrate  area (Å²)  film's strains (%)
Au         (1 1 1)     (0 1 0)                      1:11       80.2  +1.00 -2.71
Ge         (1 1 1)     (0 1 -1)                      1:8      110.7  +2.80 -2.90
GaAs       (1 1 1)     (0 1 -1)                      1:8      110.6  +2.72 -2.98
CdTe       (1 1 1)     (0 1 -1)                      1:6      110.6  +2.72 -2.98
substrates that match: 4 of 29
```

```
S13: P1, a b c 5.540 10.132 14.760, angles 90.2 93.5 90.0, from DFT
substrate  face        film plane  cells, film:substrate  area (Å²)  film's strains (%)
MgAl2O4    (1 1 1)     (0 0 1)                       1:2       56.3  +2.92 -2.52
KTaO3      (1 1 0)     (0 0 1)                       2:5      112.1  +1.64 -1.75
GaAs       (1 1 0)     (0 0 1)                       2:5      112.8  +1.97 -1.43
Ge         (1 1 0)     (0 0 1)                       2:5      113.0  +2.05 -1.35
LiF        (0 0 1)     (0 0 1)                      2:14      110.7  +1.52 -2.85
substrates that match: 5 of 29
```

```
S23: P2_1, a b c 5.424 14.736 10.279, angles 90.0 93.4 90.0, from DFT
substrate  face        film plane  cells, film:substrate  area (Å²)  film's strains (%)
Pt         (1 1 1)     (0 0 1)                      1:12       80.2  +2.44 -2.05
substrates that match: 1 of 29
```

```
F3: P1, a b c 5.575 6.388 6.492, angles 75.1 84.2 67.4, from DFT, at this ordering's positions with shared sites taken as one
substrate  face        film plane  cells, film:substrate  area (Å²)  film's strains (%)
Cu         (1 1 1)     (0 0 1)                      2:12       65.9  +2.40 -2.17
SrTiO3     (1 1 0)     (1 1 0)                       2:4       85.9  +1.27 -0.78
GaP        (1 1 0)     (1 1 0)                       2:4       83.7  -0.05 -2.08
Si         (1 1 0)     (1 1 0)                       2:4       83.5  -0.14 -2.17
CaF2       (1 1 0)     (1 1 0)                       2:4       82.9  -0.54 -2.56
Au         (1 1 1)     (1 1 0)                      2:12       87.5  +2.88 -0.55
substrates that match: 9 of 29, the first 6 shown
```

```
S16: P1, a b c 5.305 6.195 6.682, angles 76.2 88.5 81.6, from DFT
substrate  face        film plane  cells, film:substrate  area (Å²)  film's strains (%)
Cu         (1 1 1)     (1 1 0)                       1:9       49.4  +0.44 -0.87
Au         (1 1 1)     (0 0 1)                       2:9       65.6  +2.46 -1.53
MgO        (0 0 1)     (1 0 0)                       2:9       78.9  +0.19 -2.10
MgF2       (1 1 0)     (1 0 0)                       2:4       78.8  +0.18 -2.23
LiF        (0 0 1)     (1 0 -1)                     2:13      102.8  +1.65 -1.78
InP        (0 0 1)     (1 0 -1)                      2:6      104.0  +2.33 -1.35
substrates that match: 6 of 29
```

```
S81: Pc, a b c 5.541 9.519 9.688, angles 90.0 118.7 90.0, from DFT
substrate  face        film plane  cells, film:substrate  area (Å²)  film's strains (%)
SrTiO3     (1 1 1)     (0 0 1)                       1:2       52.6  +0.28 -0.53
Pt         (1 1 1)     (0 0 1)                       1:8       53.5  +1.09 +0.27
ZnO        (0 0 0 1)   (0 0 1)                       1:6       54.2  +1.82 +1.00
KTaO3      (1 1 1)     (0 0 1)                       1:2       54.9  +2.46 +1.63
InP        (1 1 1)     (0 0 1)                       2:7      105.0  +0.19 -0.62
SiC        (0 0 0 1)   (0 0 1)                      2:13      106.4  +0.83 +0.02
substrates that match: 13 of 29, the first 6 shown
```

```
S90: P1, a b c 5.523 12.797 12.811, angles 95.9 94.3 94.0, from DFT
substrate  face        film plane  cells, film:substrate  area (Å²)  film's strains (%)
SrTiO3     (1 1 1)     (0 1 1)                       1:4      105.2  +0.47 -0.27
Pt         (1 1 1)     (0 1 1)                      1:16      106.9  +1.28 +0.54
GaP        (1 1 0)     (0 1 1)                       1:5      104.6  +1.16 -1.54
Si         (1 1 0)     (0 1 1)                       1:5      104.4  +1.08 -1.62
ZnO        (0 0 0 1)   (0 1 1)                      1:12      108.5  +2.01 +1.27
CaF2       (1 1 0)     (0 1 1)                       1:5      103.6  +0.67 -2.02
substrates that match: 8 of 29, the first 6 shown
```

```
S82: P1, a b c 5.243 8.821 10.099, angles 90.1 103.9 95.0, from DFT
substrate  face        film plane  cells, film:substrate  area (Å²)  film's strains (%)
Cu         (1 1 1)     (1 0 0)                      1:16       87.8  -0.26 -1.13
Au         (1 1 1)     (1 0 0)                      1:12       87.5  -0.47 -1.34
LiNbO3     (0 0 0 1)   (1 0 0)                       1:4       90.6  +1.31 +0.43
MgO        (1 1 1)     (1 0 0)                      1:12       91.1  +1.56 +0.67
substrates that match: 4 of 29
```

Those substrates' conventional cells, in Å, as relaxed in r²SCAN+rVV10:
```
BaF2     Fm-3m     6.166 6.166 6.166
Cu       Fm-3m     3.561 3.561 3.561
GaP      F-43m     5.439 5.439 5.439
Si       Fd-3m     5.434 5.434 5.434
CaF2     Fm-3m     5.413 5.413 5.413
SrTiO3   Pm-3m     3.897 3.897 3.897
LiF      Fm-3m     3.977 3.977 3.977
SiC      P6_3mc    3.074 3.074 10.063
Ge       Fd-3m     5.654 5.654 5.654
GaAs     F-43m     5.649 5.649 5.649
CdTe     F-43m     6.523 6.523 6.523
Au       Fm-3m     4.103 4.103 4.103
MgAl2O4  Fd-3m     8.064 8.064 8.064
KTaO3    Pm-3m     3.982 3.982 3.982
Pt       Fm-3m     3.929 3.929 3.929
MgO      Fm-3m     4.187 4.187 4.187
MgF2     P4_2/mnm  4.595 4.595 3.030
InP      F-43m     5.887 5.887 5.887
ZnO      P6_3mc    3.231 3.231 5.201
LiNbO3   R3c       5.115 5.115 13.844
```
